# The orderings of Cs7K6Rb7Tl7N9 on framework F1

The nominal charges in Cs7K6Rb7Tl7N9 are Cs +1, K +1, Rb +1, Tl +1 and N -3. This lists ways in which its elements can be arranged on one framework, each relaxed, atoms and cell together. These energies come from a learned interatomic potential, not from DFT, and are for static structures at zero pressure.

Framework F1 was taken from state S4. In its cell of 36 atoms, K, Rb, Cs and Tl share sites, which gives 118129586889600 arrangements. With the shared sites taken as alike it has space group P1, and 1 symmetry operations map the cell on itself. 4794 distinct ones were relaxed. A lattice cluster expansion proposed most of them, by importance sampling, but every energy is the potential's own. In 2904 the atoms left the framework as they relaxed. Most random orderings don't keep this framework.

The mean cell, in Å and degrees: a 8.361, b 9.232, c 23.378, α 87.3, β 88.5, γ 65.3
Its other atoms, in fractional coordinates:
N 0.213 0.265 0.831
N 0.510 0.732 0.861
N 0.739 0.317 0.862
N 0.796 0.241 0.904
N 0.679 0.682 0.776
N 0.028 0.834 0.794
N 0.228 0.137 0.820
N 0.594 0.707 0.818
N 0.026 0.775 0.839
The shared sites:
1 0.167 0.938 0.930
2 0.280 0.586 0.622
3 0.712 0.548 0.587
4 0.338 0.779 0.487
5 0.808 0.403 0.426
6 0.273 0.479 0.364
7 0.664 0.806 0.072
8 0.112 0.255 0.115
9 0.207 0.707 0.156
10 0.200 0.038 0.315
11 0.739 0.614 0.254
12 0.655 0.155 0.217
13 0.369 0.501 0.790
14 0.550 0.236 0.659
15 0.315 0.922 0.712
16 0.861 0.801 0.689
17 0.901 0.324 0.744
18 0.595 0.317 0.016
19 0.930 0.521 0.908
20 0.631 0.034 0.845
21 0.485 0.337 0.523
22 0.232 0.194 0.480
23 0.073 0.571 0.511
24 0.515 0.997 0.574
25 0.942 0.058 0.565
26 0.177 0.302 0.609
27 0.723 0.944 0.423

Each line gives the elements on the shared sites in that order, the space group before relaxing if it isn't P1, the number of arrangements that symmetry makes the same as this one, the relaxed volume in Å³/atom, and the energy in meV per atom above the lowest state of Cs7K6Rb7Tl7N9 that the search found. These are the 100 lowest of the 4794, in no order.

Cs Tl K K K Rb K Rb Rb Rb K Rb Cs Tl Cs K Cs Rb Cs Cs Tl Tl Tl Tl Rb Tl Cs, ×1, 45.41, 0.0
Cs Tl K K K Rb K Rb Rb K K Rb Cs Tl Cs Rb Cs Cs Cs Cs Tl Tl Tl Tl Rb Tl Rb, ×1, 45.36, +1.2
Cs Tl K K K Rb Rb Rb Rb K K Rb Cs Tl Cs Cs Cs Rb Cs Cs Tl Tl Tl Tl K Tl Rb, ×1, 45.42, +1.5
Cs Tl K K K K K Rb Rb Rb Rb Rb Cs Tl Cs Rb Cs Rb Cs Cs Tl Tl Tl Tl K Tl Cs, ×1, 45.55, +0.9
Cs Tl K K K K K Rb Rb K Rb Rb Cs Tl Cs Cs Cs Rb Cs Cs Tl Tl Tl Tl Rb Tl Rb, ×1, 45.31, +1.3
Cs Tl K K K K Rb Rb Rb Rb K Rb Cs Tl Cs K Cs Rb Cs Cs Tl Tl Tl Tl Cs Tl Rb, ×1, 45.48, +1.5
Cs Tl K K K Rb K K Rb Rb K Rb Cs Tl Cs Cs Rb Rb Cs Cs Tl Tl Tl Tl Rb Tl Cs, ×1, 45.33, +1.4
Cs Tl K K K Rb K K Rb Rb K Rb Cs Tl Cs Cs Cs Rb Cs Cs Tl Tl Tl Tl Rb Tl Rb, ×1, 45.26, +0.3
Cs Tl K K Rb K K Rb Rb K K Rb Cs Tl Cs Cs Cs Rb Cs Cs Tl Tl Tl Tl Rb Tl Rb, ×1, 45.20, +1.5
Cs Tl K K Rb K K Rb Rb Rb K Rb Cs Tl Cs Rb Cs Rb Cs Cs Tl Tl Tl Tl K Tl Cs, ×1, 45.50, +1.3
Cs Tl K K K Rb K Rb Rb K Rb Rb Cs Tl Cs Cs Cs Rb Cs Cs Tl Tl Tl Tl K Tl Rb, ×1, 45.40, +1.5
Cs Tl K K K Rb Rb K Rb Rb K K Cs Tl Cs Cs Cs Rb Cs Cs Tl Tl Tl Tl Rb Tl Rb, ×1, 45.26, +1.0
Cs Tl K K K K Rb Rb Rb Rb K K Cs Tl Cs Rb Cs Rb Cs Cs Tl Tl Tl Tl Cs Tl Rb, ×1, 45.37, +1.4
Cs Tl K K Rb Rb K K Rb Rb K K Cs Tl Cs Cs Cs Rb Cs Cs Tl Tl Tl Tl Rb Tl Rb, ×1, 45.14, +1.4
Cs Tl K K K Rb K Rb K K Rb Rb Cs Tl Cs Rb Cs Rb Cs Cs Tl Tl Tl Tl Rb Tl Cs, ×1, 45.33, +1.2
Cs Tl K K K Rb K Rb K Rb Rb Rb Cs Tl Cs Cs Cs Rb Cs Cs Tl Tl Tl Tl K Tl Rb, ×1, 45.34, +1.5
Cs Tl K K K K K Rb K Rb Rb Rb Cs Tl Cs Cs Cs Rb Cs Cs Tl Tl Tl Tl Rb Tl Rb, ×1, 45.34, +1.4
Cs Tl K K K Rb K Rb Rb Rb K K Cs Tl Cs Rb Cs Rb Cs Cs Tl Tl Tl Tl Rb Tl Cs, ×1, 45.33, +0.1
Cs Tl K K K Cs K Rb Rb Rb K Rb Cs Tl Cs Rb Cs Rb Cs Cs Tl Tl Tl Tl K Tl Rb, ×1, 45.57, +1.1
Cs Tl K K K Rb K Rb K Rb K Rb Cs Tl Cs Rb Cs Cs Cs Cs Tl Tl Tl Tl Rb Tl Rb, ×1, 45.39, +1.4
Cs Tl K K K K K Rb Rb Rb Rb K Cs Tl Cs Rb Cs Rb Cs Cs Tl Tl Tl Tl Cs Tl Rb, ×1, 45.39, +1.2
Cs Tl K K K Cs K K Rb Rb Rb Rb Cs Tl Cs K Cs Rb Cs Cs Tl Tl Tl Tl Rb Tl Rb, ×1, 45.57, +1.1
Cs Tl K K Rb Rb K Rb Rb K K K Cs Tl Cs Rb Cs Rb Cs Cs Tl Tl Tl Tl Rb Tl Cs, ×1, 45.17, +1.3
Cs Tl K K K Rb Rb Rb Rb Rb K K Cs Tl Cs Cs Cs Rb Cs Cs Tl Tl Tl Tl K Tl Rb, ×1, 45.43, +1.4
Cs Tl K K K Rb Rb Rb Rb K K K Cs Tl Cs Rb Cs Rb Cs Cs Tl Tl Tl Tl Rb Tl Cs, ×1, 45.32, +1.0
Cs Tl K K K K K Rb Rb Rb Rb K Cs Tl Cs Cs Cs Rb Cs Cs Tl Tl Tl Tl Rb Tl Rb, ×1, 45.33, +1.1
Cs Tl K K K Rb K K Rb Rb Rb K Cs Tl Cs Rb Cs Rb Cs Cs Tl Tl Tl Tl Cs Tl Rb, ×1, 45.31, +0.8
Cs Tl K K K Rb K Rb K Rb K Rb Cs Tl Cs Rb Cs Rb Cs Cs Tl Tl Tl Tl Rb Tl Cs, ×1, 45.33, +0.5
Cs Tl K K K Rb K Rb K Rb Rb Rb Cs Tl Cs K Cs Rb Cs Cs Tl Tl Tl Tl Rb Tl Cs, ×1, 45.44, +0.8
Cs Tl K K K Rb K Rb Rb Rb Rb K Cs Tl Cs K Cs Cs Cs Cs Tl Tl Tl Tl Rb Tl Rb, ×1, 45.51, +1.3
Cs Tl Rb K K Rb K K Rb Rb K Rb Cs Tl Cs Rb Cs Rb Cs Cs Tl Tl Tl Tl K Tl Cs, ×1, 45.54, +1.3
Cs Tl K K K Cs K K Rb Rb K Rb Cs Tl Cs Rb Cs Rb Cs Cs Tl Tl Tl Tl Rb Tl Rb, ×1, 45.39, +0.9
Cs Tl K K K Cs K K Rb Rb K Rb Cs Tl Cs Rb Rb Rb Cs Cs Tl Tl Tl Tl Rb Tl Cs, ×1, 45.41, +1.4
Cs Tl K K K Rb K Rb Rb Rb Rb K Cs Tl Cs Cs Cs Rb Cs Cs Tl Tl Tl Tl K Tl Rb, ×1, 45.45, +1.2
Cs Tl K K K Rb Rb K Rb Rb K Rb Cs Tl Cs Rb Cs Rb Cs Cs Tl Tl Tl Tl K Tl Cs, ×1, 45.47, +0.8
Cs Tl K K K Rb Rb K Rb K K Rb Cs Tl Cs Cs Cs Rb Cs Cs Tl Tl Tl Tl Rb Tl Rb, ×1, 45.25, +1.2
Cs Tl K K K Rb K K Rb Rb K Rb Cs Tl Cs Rb Cs Rb Cs Cs Tl Tl Tl Tl Cs Tl Rb, ×1, 45.33, +0.4
Cs Tl K K K Rb K K Rb Rb K Rb Cs Tl Cs Rb Rb Rb Cs Cs Tl Tl Tl Tl Cs Tl Cs, ×1, 45.30, +0.9
Cs Tl K K Rb Rb K K Rb Rb K Rb Cs Tl Cs Rb Cs Rb Cs Cs Tl Tl Tl Tl K Tl Cs, ×1, 45.50, +1.1
Cs Tl K K Rb Rb K K Rb K K Rb Cs Tl Cs Cs Cs Rb Cs Cs Tl Tl Tl Tl Rb Tl Rb, ×1, 45.11, +1.5
Cs Tl K K K Rb K Rb Rb Rb Rb Rb Cs Tl Cs K Cs K Cs Cs Tl Tl Tl Tl Rb Tl Cs, ×1, 45.44, +1.3
Cs Tl K K K K K K Rb Rb Rb Rb Cs Tl Cs Rb Cs Rb Cs Cs Tl Tl Tl Tl Rb Tl Cs, ×1, 45.46, +0.6
Cs Tl K K K Rb K Rb Rb Rb K Rb Cs Tl Cs K Rb Cs Cs Cs Tl Tl Tl Tl Rb Tl Cs, ×1, 45.53, +1.3
Cs Tl K K Rb K K K Rb Rb K Rb Cs Tl Cs Rb Cs Rb Cs Cs Tl Tl Tl Tl Rb Tl Cs, ×1, 45.40, +1.1
Cs Tl K K K Rb K Rb Rb Rb K Rb Cs Tl Cs K Cs Cs Cs Cs Tl Tl Tl Tl Rb Tl Rb, ×1, 45.53, +1.0
Cs Tl K K K Rb K Rb Rb Rb K Rb Cs Tl Cs Rb Cs Rb Cs Cs Tl Tl Tl Tl Cs Tl K, ×1, 45.41, +1.4
Cs Tl K K K K Rb K Rb Rb K Rb Cs Tl Cs Rb Cs Rb Cs Cs Tl Tl Tl Tl Rb Tl Cs, ×1, 45.41, +0.8
Cs Tl K K K Rb K Rb Rb Rb K Rb Cs Tl Cs Cs Cs Rb Cs Cs Tl Tl Tl Tl K Tl Rb, ×1, 45.46, +0.8
Cs Tl K K K Rb K Rb Rb K K Rb Cs Tl Cs Rb Cs Rb Cs Cs Tl Tl Tl Tl Rb Tl Cs, ×1, 45.34, +0.4
Cs Tl K K K Rb K Rb Rb Rb K Rb Cs Tl Cs Rb Cs K Cs Cs Tl Tl Tl Tl Rb Tl Cs, ×1, 45.33, +1.0
Cs Tl K K K Rb K K Rb K Rb Rb Cs Tl Cs Cs Cs Rb Cs Cs Tl Tl Tl Tl Rb Tl Rb, ×1, 45.21, +1.0
Cs Tl K K K Rb K K Rb Rb Rb Rb Cs Tl Cs Rb Cs Rb Cs Cs Tl Tl Tl Tl K Tl Cs, ×1, 45.55, +0.6
Cs Tl K K K Rb Rb K Rb Rb Rb Rb Cs Tl Cs K Cs Rb Cs Cs Tl Tl Tl Tl K Tl Cs, ×1, 45.62, +1.1
Cs Tl K K K K K K Rb Rb Rb Rb Cs Tl Cs Cs Cs Rb Cs Cs Tl Tl Tl Tl Rb Tl Rb, ×1, 45.36, +0.9
Cs Tl K K K Rb K K Rb Rb K Rb Cs Tl Cs Cs Rb Rb Cs Cs Tl Tl Tl Tl Cs Tl Rb, ×1, 45.28, +1.5
Cs Tl K K Rb Rb K K Rb K K Rb Cs Tl Cs Rb Cs Rb Cs Cs Tl Tl Tl Tl Rb Tl Cs, ×1, 45.25, +1.3
Cs Tl K K K Rb Rb K Rb Rb K Rb Cs Tl Cs K Cs Cs Cs Cs Tl Tl Tl Tl Rb Tl Rb, ×1, 45.49, +1.5
Cs Tl K K K Rb Rb K Rb Rb K Rb Cs Tl Cs Cs Cs Rb Cs Cs Tl Tl Tl Tl K Tl Rb, ×1, 45.44, +1.3
Cs Tl K K K Rb K K Rb Rb K Rb Cs Tl Cs Rb Cs Cs Cs Cs Tl Tl Tl Tl Rb Tl Rb, ×1, 45.43, +1.0
Cs Tl K K K K K Rb Rb Rb K Rb Cs Tl Cs Rb Cs Rb Cs Cs Tl Tl Tl Tl Rb Tl Cs, ×1, 45.44, +0.4
Cs Tl K K K Rb K K Rb Rb Rb Rb Cs Tl Cs Cs Cs Rb Cs Cs Tl Tl Tl Tl K Tl Rb, ×1, 45.49, +1.1
Cs Tl K K K Rb K K Rb K Rb Rb Cs Tl Cs Rb Cs Rb Cs Cs Tl Tl Tl Tl Rb Tl Cs, ×1, 45.38, +0.8
Cs Tl K K K Cs K Rb Rb Rb K K Cs Tl Cs Rb Cs Rb Cs Cs Tl Tl Tl Tl Rb Tl Rb, ×1, 45.37, +1.0
Cs Tl K K K Rb K Rb Rb Rb K Rb Cs Tl Cs Cs Cs K Cs Cs Tl Tl Tl Tl Rb Tl Rb, ×1, 45.22, +1.4
Cs Tl K K Rb Rb K Rb Rb Rb K Rb Cs Tl Cs K Cs Rb Cs Cs Tl Tl Tl Tl K Tl Cs, ×1, 45.53, +1.0
Cs Tl K K K Rb K Rb Rb K K Rb Cs Tl Cs Cs Cs Rb Cs Cs Tl Tl Tl Tl Rb Tl Rb, ×1, 45.20, +0.6
Cs Tl K K K Rb K Rb Rb Rb K Rb Cs Tl Cs Rb Cs Rb Cs Cs Tl Tl Tl Tl K Tl Cs, ×1, 45.49, +0.3
Cs Tl K K K K Rb K Rb Rb K Rb Cs Tl Cs Cs Cs Rb Cs Cs Tl Tl Tl Tl Rb Tl Rb, ×1, 45.34, +1.1
Cs Tl K K K Rb Rb Rb Rb Rb K Rb Cs Tl Cs K Cs Rb Cs Cs Tl Tl Tl Tl K Tl Cs, ×1, 45.62, +0.6
Cs Tl K K K Rb K Rb K Rb K Rb Cs Tl Cs Cs Cs Rb Cs Cs Tl Tl Tl Tl Rb Tl Rb, ×1, 45.25, +0.8
Cs Tl K K K Rb Rb Rb Rb K K K Cs Tl Cs Cs Cs Rb Cs Cs Tl Tl Tl Tl Rb Tl Rb, ×1, 45.24, +1.3
Cs Tl K K K Rb Rb K K Rb Rb Rb Cs Tl Cs K Cs Rb Cs Cs Tl Tl Tl Tl Rb Tl Cs, ×1, 45.42, +1.4
Cs Tl K K Rb Rb K Rb Rb Rb K K Cs Tl Cs Rb Cs Rb Cs Cs Tl Tl Tl Tl K Tl Cs, ×1, 45.44, +1.2
Cs Tl K K K Rb K Rb Rb Rb K K Cs Tl Cs Rb Cs Rb Cs Cs Tl Tl Tl Tl Cs Tl Rb, ×1, 45.31, +0.6
Cs Tl K K K Rb K K K Rb Rb Rb Cs Tl Cs Rb Cs Rb Cs Cs Tl Tl Tl Tl Rb Tl Cs, ×1, 45.40, +0.9
Cs Tl K K K Rb K Rb Rb Rb Rb K Cs Tl Cs Rb Cs Rb Cs Cs Tl Tl Tl Tl K Tl Cs, ×1, 45.50, +0.6
Cs Tl K K Rb Rb K K K Rb K Rb Cs Tl Cs Rb Cs Rb Cs Cs Tl Tl Tl Tl Rb Tl Cs, ×1, 45.24, +1.5
Cs Tl K K K Rb Rb K K Rb K Rb Cs Tl Cs Rb Cs Rb Cs Cs Tl Tl Tl Tl Rb Tl Cs, ×1, 45.31, +1.1
Cs Tl Rb K K Rb K K Rb K K Rb Cs Tl Cs Rb Cs Rb Cs Cs Tl Tl Tl Tl Rb Tl Cs, ×1, 45.29, +1.6
Cs Tl K K K K Rb Rb Rb Rb K K Cs Tl Cs Rb Cs Rb Cs Cs Tl Tl Tl Tl Rb Tl Cs, ×1, 45.38, +0.9
Cs Tl K K Rb Rb K K Rb Rb K K Cs Tl Cs Rb Cs Rb Cs Cs Tl Tl Tl Tl Rb Tl Cs, ×1, 45.27, +1.0
Cs Tl K K K Rb K Rb K Rb Rb Rb Cs Tl Cs Rb Cs Rb Cs Cs Tl Tl Tl Tl K Tl Cs, ×1, 45.48, +1.1
Cs Tl K K K Rb K Rb K K Rb Rb Cs Tl Cs Cs Cs Rb Cs Cs Tl Tl Tl Tl Rb Tl Rb, ×1, 45.17, +1.4
Cs Tl K K K Cs K Rb Rb K Rb Rb Cs Tl Cs K Cs Rb Cs Cs Tl Tl Tl Tl Rb Tl Rb, ×1, 45.50, +1.5
Cs Tl K K K Rb Rb K Rb Rb K K Cs Tl Cs Rb Cs Rb Cs Cs Tl Tl Tl Tl Rb Tl Cs, ×1, 45.36, +0.7
Cs Tl K K K Rb Rb Rb K K K Rb Cs Tl Cs Cs Cs Rb Cs Cs Tl Tl Tl Tl Rb Tl Rb, ×1, 45.23, +1.5
Cs Tl K K K Rb K K Rb Rb Rb K Cs Tl Cs Rb Cs Rb Cs Cs Tl Tl Tl Tl Rb Tl Cs, ×1, 45.34, +0.4
Cs Tl K K K Cs K Rb Rb K K Rb Cs Tl Cs Rb Cs Rb Cs Cs Tl Tl Tl Tl Rb Tl Rb, ×1, 45.33, +1.2
Cs Tl K K K Rb K K Rb Rb Rb Rb Cs Tl Cs K Cs Rb Cs Cs Tl Tl Tl Tl Rb Tl Cs, ×1, 45.48, +0.3
Cs Tl K K K Rb Rb Rb Rb K K Rb Cs Tl Cs Rb Cs Rb Cs Cs Tl Tl Tl Tl K Tl Cs, ×1, 45.47, +1.2
Cs Tl K K K Rb K Rb Rb Rb K Rb Cs Tl Cs Rb Cs Cs Cs Cs Tl Tl Tl Tl K Tl Rb, ×1, 45.55, +1.1
Cs Tl K K K Rb K Rb Rb K K Rb Cs Tl Cs Rb Cs Rb Cs Cs Tl Tl Tl Tl Cs Tl Rb, ×1, 45.25, +0.6
Cs Tl K K Rb Rb K Rb Rb K K Rb Cs Tl Cs Rb Cs Rb Cs Cs Tl Tl Tl Tl K Tl Cs, ×1, 45.42, +1.5
Cs Tl K K K Rb K Rb Rb K Rb Rb Cs Tl Cs Rb Cs Rb Cs Cs Tl Tl Tl Tl K Tl Cs, ×1, 45.48, +1.1
Cs Tl K K K K Rb K Rb Rb Rb Rb Cs Tl Cs Rb Cs Rb Cs Cs Tl Tl Tl Tl K Tl Cs, ×1, 45.53, +1.4
Cs Tl Rb K K Rb K K Rb Rb K K Cs Tl Cs Rb Cs Rb Cs Cs Tl Tl Tl Tl Rb Tl Cs, ×1, 45.31, +1.2
Cs Tl K K K K K K Rb Rb Rb Rb Cs Tl Cs Rb Cs Rb Cs Cs Tl Tl Tl Tl Cs Tl Rb, ×1, 45.40, +1.0
Cs Tl K K K Rb Rb K Rb Rb K Rb Cs Tl Cs K Cs Rb Cs Cs Tl Tl Tl Tl Rb Tl Cs, ×1, 45.41, +0.6
Cs Tl K K K Rb K K Rb Rb K Rb Cs Tl Cs Rb Cs Rb Cs Cs Tl Tl Tl Tl Rb Tl Cs, ×1, 45.41, 0.0
Cs Tl K K Rb Rb K K Rb Rb K Rb Cs Tl Cs K Cs Rb Cs Cs Tl Tl Tl Tl Rb Tl Cs, ×1, 45.41, +0.9

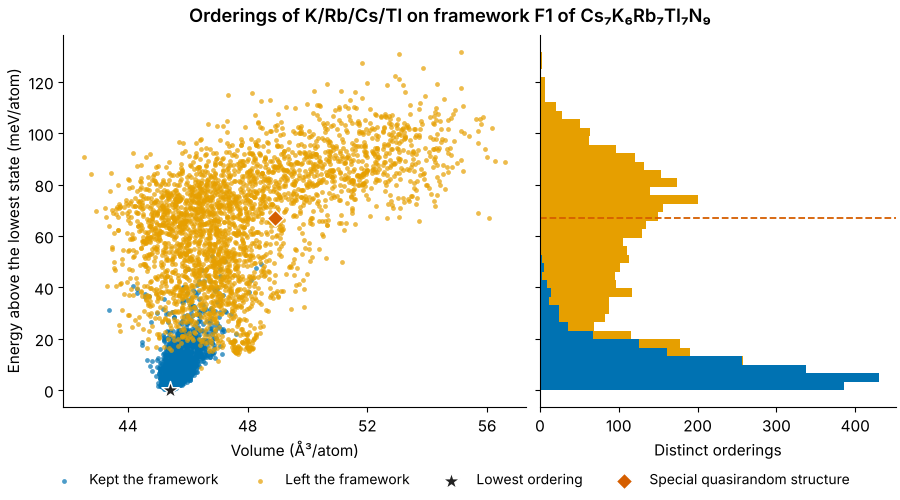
A sample of 4,794 orderings of K/Rb/Cs/Tl in the 36-atom cell of framework F1, weighted towards low energies, lies from 0.0 to +131.7 meV/atom once relaxed. The special quasirandom structure lies at +66.9. In 2,904 the atoms left the framework.
